# Inelastic neutron scattering: Zn3Ag2As2O9, polymorph S17

The nominal charges in Zn3Ag2As2O9 are Zn +2, Ag +1, As +5 and O -2.

The phonons here are calculated in the learned interatomic potential that was used for the structure search.

A neutron that creates a phonon loses that phonon's energy, so the scattering at each momentum transfer Q maps the spectrum. For one mode of angular frequency ω and eigenvector e, the strength is |Σ b·exp(−Q·U·Q/2)·(Q·e)/√m|²·(n + 1)·ħ/(2ω). Σ runs over the primitive cell's N atoms, b is the natural element's coherent scattering length in pymatgen's table, U the atom's mean square displacement, m its mass and n the mode's occupation. The dynamical matrix is taken at Q with the atoms' positions in its phases, so e already holds the phase factor through which the atoms interfere. S(Q, E) is the sum of the strengths in an energy bin, averaged over the directions of Q, and divided by N and by the bin's width. Modes under 0.1 THz are left out.

## Polymorph S17

The phonons are the learned potential's, from a supercell of 3136 atoms. In each of 40 shells of Q, 0.25 1/Å thick, 100 vectors were drawn at random. The table gives S(Q, E) in thousandths of fm² per meV and atom, averaged over ranges of Q in 1/Å. Empty rows are skipped. Below the optical modes the scattering comes from few of the vectors, and is the least sure. Warming fills the low modes, but its thermal factor also weakens every one-phonon line, so the warm spectrum can lie under the cold one at high energies.

| Energy (meV) | 20 K, Q 0 to 2 | 20 K, Q 2 to 4 | 20 K, Q 4 to 6 | 20 K, Q 6 to 8 | 20 K, Q 8 to 10 | 300 K, Q 2 to 10 |
| --- | --- | --- | --- | --- | --- | --- |
| 0.0 to 2.6 | 0.2 | 5.5 | 10.3 | 28.0 | 37.6 | 120.9 |
| 2.6 to 5.2 | 2.7 | 35.0 | 90.0 | 151.8 | 227.0 | 371.3 |
| 5.2 to 7.8 | 2.6 | 32.6 | 85.7 | 156.8 | 228.3 | 292.7 |
| 7.8 to 10.4 | 2.5 | 28.8 | 76.1 | 138.2 | 207.4 | 210.3 |
| 10.4 to 13.0 | 2.4 | 25.7 | 66.2 | 122.9 | 175.7 | 157.4 |
| 13.0 to 15.6 | 2.3 | 22.0 | 59.9 | 110.1 | 156.1 | 122.0 |
| 15.6 to 18.2 | 2.5 | 21.4 | 58.3 | 106.6 | 148.9 | 105.7 |
| 18.2 to 20.8 | 2.1 | 17.6 | 46.6 | 84.0 | 121.2 | 77.0 |
| 20.8 to 23.4 | 2.2 | 17.9 | 50.1 | 86.3 | 125.5 | 73.3 |
| 23.4 to 26.0 | 1.6 | 12.3 | 33.3 | 58.2 | 84.5 | 47.4 |
| 26.0 to 28.6 | 1.1 | 8.5 | 23.9 | 38.9 | 58.5 | 31.5 |
| 28.6 to 31.2 | 1.2 | 9.8 | 27.1 | 46.8 | 67.7 | 34.5 |
| 31.2 to 33.8 | 1.3 | 9.9 | 26.7 | 46.1 | 69.9 | 33.4 |
| 33.8 to 36.4 | 0.8 | 6.4 | 17.2 | 27.6 | 41.6 | 19.5 |
| 36.4 to 39.0 | 0.7 | 5.9 | 15.5 | 26.6 | 38.3 | 17.7 |
| 39.0 to 41.6 | 1.3 | 9.6 | 24.8 | 43.0 | 64.5 | 27.8 |
| 41.6 to 44.2 | 1.4 | 8.9 | 24.1 | 39.2 | 59.6 | 25.0 |
| 44.2 to 46.8 | 0.7 | 4.1 | 10.9 | 19.6 | 27.1 | 10.8 |
| 46.8 to 49.4 | 0.8 | 5.3 | 14.5 | 24.5 | 37.0 | 14.5 |
| 49.4 to 52.0 | 0.7 | 4.4 | 11.8 | 20.1 | 30.0 | 12.1 |
| 52.0 to 54.6 | 0.8 | 5.0 | 13.1 | 21.9 | 33.1 | 13.2 |
| 54.6 to 57.2 | 1.3 | 7.8 | 20.5 | 35.1 | 53.9 | 21.4 |
| 57.2 to 59.8 | 1.3 | 7.5 | 20.1 | 34.3 | 53.9 | 21.2 |
| 59.8 to 62.4 | 0.7 | 3.8 | 9.8 | 17.1 | 26.0 | 10.5 |
| 62.4 to 65.0 | 0.9 | 4.6 | 11.8 | 21.3 | 33.2 | 13.1 |
| 65.0 to 67.6 | 0.7 | 3.2 | 8.3 | 14.9 | 21.8 | 8.8 |
| 67.6 to 70.2 | 0.3 | 1.5 | 4.1 | 6.9 | 10.7 | 4.3 |
| 70.2 to 72.8 | 0.1 | 0.6 | 1.6 | 2.8 | 4.7 | 1.9 |
| 75.4 to 78.0 | 0.2 | 0.9 | 2.5 | 4.3 | 7.0 | 2.9 |
| 78.0 to 80.6 | 0.2 | 0.9 | 2.4 | 4.5 | 7.1 | 2.8 |
| 80.6 to 83.2 | 0.1 | 0.9 | 2.4 | 4.4 | 7.1 | 2.8 |
| 93.6 to 96.2 | 0.1 | 0.8 | 1.9 | 3.6 | 4.9 | 2.0 |
| 96.2 to 98.8 | 0.3 | 2.6 | 6.0 | 11.4 | 16.4 | 6.4 |
| 98.8 to 101.4 | 0.4 | 3.1 | 6.8 | 13.3 | 19.4 | 7.4 |
| 101.4 to 104.0 | 0.7 | 4.5 | 10.1 | 20.1 | 28.7 | 10.8 |
| 104.0 to 106.6 | 0.9 | 4.5 | 10.1 | 19.5 | 27.8 | 10.3 |
| 106.6 to 109.2 | 1.0 | 4.5 | 10.6 | 20.9 | 30.3 | 11.0 |
| 109.2 to 111.8 | 0.4 | 2.4 | 5.4 | 10.7 | 15.0 | 5.6 |
| 111.8 to 114.4 | 0.2 | 1.2 | 2.6 | 5.1 | 7.5 | 2.7 |
| 114.4 to 117.0 | 0.0 | 0.0 | 0.1 | 0.2 | 0.2 | 0.1 |

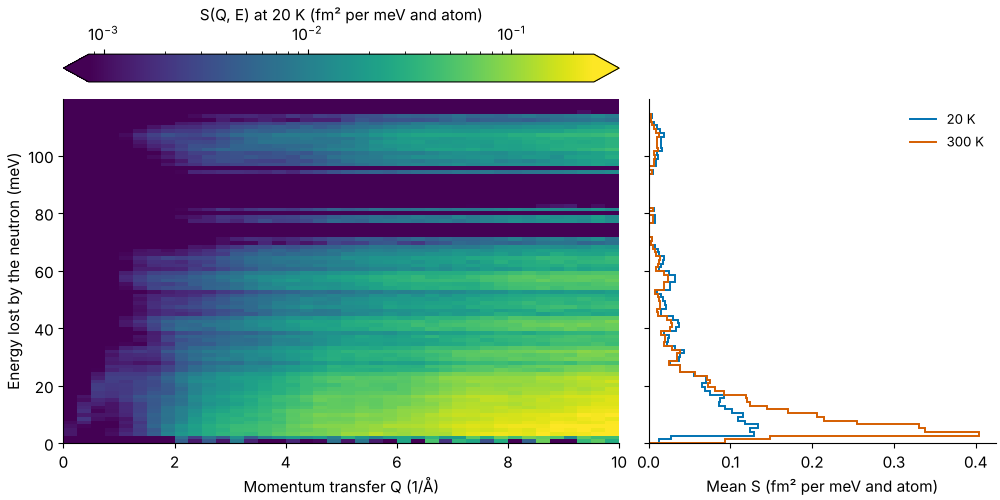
The coherent one-phonon scattering by a powder of S17 at 20 K (left, on a logarithmic scale), and its mean over Q from 2 to 10 1/Å at two temperatures (right). The speckle comes from sampling 100 vectors in each shell of Q.

These are the peaks of the mean spectrum at 20 K. A peak is a bin, 1.30 meV wide, that stands over three combined standard errors above the dip between it and any higher one. The search starts after the first bin that lies wholly above 0.1 THz, and at most the ten highest are listed.

| Energy (meV) | THz | S (fm² per meV and atom) | Standard error of S over ten batches of directions |
| --- | --- | --- | --- |
| 5.9 | 1.41 | 0.1341 | ±0.0016 |
| 9.8 | 2.36 | 0.1155 | ±0.0007 |
| 16.3 | 3.93 | 0.0928 | ±0.0012 |
| 21.5 | 5.19 | 0.0702 | ±0.0008 |
| 31.9 | 7.70 | 0.0434 | ±0.0005 |
| 37.1 | 8.96 | 0.0247 | ±0.0004 |
| 41.0 | 9.90 | 0.0372 | ±0.0003 |
| 47.5 | 11.48 | 0.0211 | ±0.0003 |
| 56.6 | 13.68 | 0.0324 | ±0.0003 |
| 107.3 | 25.94 | 0.0194 | ±0.0002 |

## Limits

As a test, six supercells were drawn from the harmonic phonons' own distribution of displacements, with zero-point motion. This is the rms force that the harmonic constants miss in them, as a share of the whole, at the first of 100, 300 and 600 K where it passes 40%. The test's supercell is smaller than the phonons', and has harmonic constants of its own. A large share need not shift an element's mean frequency much.

| T (K) | All atoms of S17 | O | Zn | As | Ag |
| --- | --- | --- | --- | --- | --- |
| 300 | 25% | 26% | 33% | 20% | 47% |

The bars cover the sampling alone. Incoherent scattering, absorption, scattering by several phonons and the modes' widths are left out, as is which Q and E an instrument can reach. For Ag in S17 47% of the rms force isn't harmonic at 300 K, so that element's motion is rough from there. No separate long-range electric term is added to the phonons, so the splitting of longitudinal from transverse optical modes is missing at Γ and rough near it.
